# Thermoelectric transport: Dy3V3Pb2F32, polymorph F1

The bands are VASP's, in r²SCAN, with a Hubbard U where the polymorph has one.

The nominal charges in Dy3V3Pb2F32 are Dy +3, V +5, Pb +4 and F -1.

## Thermoelectric transport in Dy3V3Pb2F32 (F1)

The values are those of state F1-1, which stands for the polymorph. The bands, and any rates of scattering, are those of the calculation of the carriers.

### From the bands alone

The Seebeck coefficient S is the mean entropy that a carrier takes with it, over its charge. It depends on how the time between collisions changes with energy, and not on its size, so with few carriers, all of one kind, the bands nearly settle it. Rigid bands are filled to each doping. Two simple models show how much it hangs on the scattering: one time for all carriers, and a rate in proportion to the density of states, as sound waves give. σ/τ is the conductivity for each second of that one time. A mean S is tr(σS)/tr σ, in which each direction counts by its conductivity, so off-diagonal terms can put it outside the three entries shown. The second model's rate can turn the sign of S, which is that model's doing and no prediction. Where heat excites about as many carriers as the doping gives, electrons and holes cancel in S, which then hangs on the gap and on the ratio of their times.

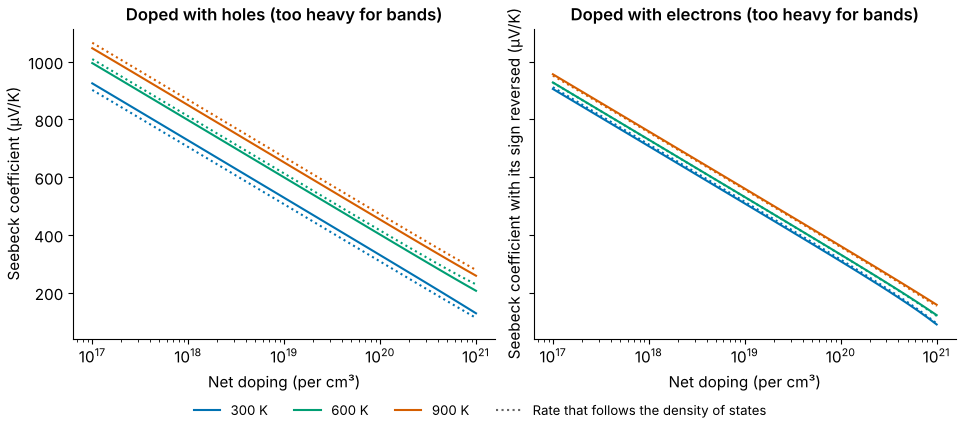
The Seebeck coefficient of Dy3V3Pb2F32 (F1) from its bands alone, for grains side by side. Solid lines give every carrier the same time between collisions, and dotted ones a rate of scattering in proportion to the density of states. Where the carriers are too heavy for bands, the values are only formal.

With holes, which are too heavy for band transport, so that these are formal values, BoltzTraP2's sums give the following, with S in μV/K:

| T (K) | Net doping per cm³ | Fermi level into the band (eV) | S xx | S yy | S zz | Mean S | Mean S in the second model | σ/τ (S/(m s)) |
| --- | --- | --- | --- | --- | --- | --- | --- | --- |
| 300 | 10¹⁷ | −0.241 | +932 | +916 | +952 | +925 | +902 | 8.54×10¹³ |
| 300 | 3×10¹⁷ | −0.213 | +838 | +821 | +857 | +831 | +808 | 2.56×10¹⁴ |
| 300 | 10¹⁸ | −0.182 | +735 | +718 | +754 | +727 | +704 | 8.54×10¹⁴ |
| 300 | 3×10¹⁸ | −0.153 | +640 | +623 | +660 | +632 | +610 | 2.56×10¹⁵ |
| 300 | 10¹⁹ | −0.122 | +536 | +519 | +556 | +529 | +506 | 8.53×10¹⁵ |
| 300 | 3×10¹⁹ | −0.094 | +441 | +425 | +463 | +434 | +412 | 2.54×10¹⁶ |
| 300 | 10²⁰ | −0.062 | +337 | +321 | +361 | +330 | +308 | 8.33×10¹⁶ |
| 300 | 3×10²⁰ | −0.032 | +242 | +226 | +272 | +235 | +214 | 2.38×10¹⁷ |
| 300 | 10²¹ | +0.005 | +135 | +121 | +186 | +128 | +112 | 6.60×10¹⁷ |
| 600 | 10¹⁷ | −0.529 | +1021 | +961 | +1104 | +995 | +1009 | 4.39×10¹³ |
| 600 | 3×10¹⁷ | −0.472 | +927 | +867 | +1025 | +901 | +915 | 1.32×10¹⁴ |
| 600 | 10¹⁸ | −0.410 | +824 | +763 | +924 | +797 | +811 | 4.39×10¹⁴ |
| 600 | 3×10¹⁸ | −0.353 | +729 | +668 | +833 | +703 | +716 | 1.32×10¹⁵ |
| 600 | 10¹⁹ | −0.291 | +626 | +564 | +731 | +599 | +613 | 4.39×10¹⁵ |
| 600 | 3×10¹⁹ | −0.234 | +531 | +470 | +637 | +505 | +518 | 1.31×10¹⁶ |
| 600 | 10²⁰ | −0.171 | +428 | +366 | +535 | +401 | +415 | 4.33×10¹⁶ |
| 600 | 3×10²⁰ | −0.112 | +335 | +270 | +444 | +307 | +323 | 1.26×10¹⁷ |
| 600 | 10²¹ | −0.045 | +237 | +163 | +351 | +206 | +228 | 3.82×10¹⁷ |
| 900 | 10¹⁷ | −0.829 | +1075 | +993 | +1247 | +1047 | +1066 | 3.25×10¹³ |
| 900 | 3×10¹⁷ | −0.744 | +981 | +899 | +1170 | +953 | +972 | 9.77×10¹³ |
| 900 | 10¹⁸ | −0.650 | +878 | +795 | +1072 | +849 | +868 | 3.26×10¹⁴ |
| 900 | 3×10¹⁸ | −0.565 | +783 | +700 | +982 | +755 | +773 | 9.77×10¹⁴ |
| 900 | 10¹⁹ | −0.472 | +680 | +597 | +881 | +651 | +670 | 3.25×10¹⁵ |
| 900 | 3×10¹⁹ | −0.386 | +585 | +502 | +787 | +557 | +575 | 9.75×10¹⁵ |
| 900 | 10²⁰ | −0.292 | +482 | +398 | +684 | +453 | +472 | 3.23×10¹⁶ |
| 900 | 3×10²⁰ | −0.206 | +388 | +303 | +591 | +359 | +378 | 9.55×10¹⁶ |
| 900 | 10²¹ | −0.107 | +287 | +198 | +490 | +258 | +278 | 3.03×10¹⁷ |

With four different tenths of the k-points left out of the fit, the mean S at 300 K and 10¹⁹ holes per cm³ is +528.7, +528.8, +529.0 and +528.5.

With electrons, which are too heavy for band transport, so that these are formal values, BoltzTraP2's sums give the following, with S in μV/K:

| T (K) | Net doping per cm³ | Fermi level into the band (eV) | S xx | S yy | S zz | Mean S | Mean S in the second model | σ/τ (S/(m s)) |
| --- | --- | --- | --- | --- | --- | --- | --- | --- |
| 300 | 10¹⁷ | −0.242 | −905 | −916 | −1281 | −906 | −912 | 9.23×10¹³ |
| 300 | 3×10¹⁷ | −0.214 | −811 | −822 | −1216 | −811 | −817 | 2.77×10¹⁴ |
| 300 | 10¹⁸ | −0.183 | −707 | −718 | −1114 | −707 | −713 | 9.22×10¹⁴ |
| 300 | 3×10¹⁸ | −0.155 | −612 | −623 | −1022 | −613 | −619 | 2.77×10¹⁵ |
| 300 | 10¹⁹ | −0.123 | −508 | −520 | −918 | −509 | −515 | 9.21×10¹⁵ |
| 300 | 3×10¹⁹ | −0.095 | −413 | −425 | −825 | −414 | −420 | 2.75×10¹⁶ |
| 300 | 10²⁰ | −0.063 | −308 | −320 | −725 | −309 | −314 | 9.04×10¹⁶ |
| 300 | 3×10²⁰ | −0.032 | −209 | −224 | −640 | −210 | −215 | 2.60×10¹⁷ |
| 300 | 10²¹ | +0.010 | −88 | −114 | −558 | −90 | −93 | 7.20×10¹⁷ |
| 600 | 10¹⁷ | −0.518 | −926 | −950 | −1225 | −928 | −928 | 4.67×10¹³ |
| 600 | 3×10¹⁷ | −0.461 | −831 | −855 | −1131 | −834 | −833 | 1.40×10¹⁴ |
| 600 | 10¹⁸ | −0.399 | −728 | −751 | −1027 | −730 | −729 | 4.67×10¹⁴ |
| 600 | 3×10¹⁸ | −0.342 | −633 | −657 | −932 | −635 | −635 | 1.40×10¹⁵ |
| 600 | 10¹⁹ | −0.280 | −529 | −553 | −828 | −531 | −531 | 4.66×10¹⁵ |
| 600 | 3×10¹⁹ | −0.222 | −434 | −458 | −733 | −436 | −436 | 1.39×10¹⁶ |
| 600 | 10²⁰ | −0.159 | −330 | −354 | −628 | −332 | −331 | 4.56×10¹⁶ |
| 600 | 3×10²⁰ | −0.100 | −232 | −258 | −530 | −235 | −234 | 1.30×10¹⁷ |
| 600 | 10²¹ | −0.029 | −119 | −149 | −412 | −122 | −119 | 3.61×10¹⁷ |
| 900 | 10¹⁷ | −0.812 | −954 | −974 | −1152 | −957 | −952 | 2.62×10¹³ |
| 900 | 3×10¹⁷ | −0.726 | −860 | −881 | −1058 | −862 | −858 | 7.86×10¹³ |
| 900 | 10¹⁸ | −0.633 | −756 | −778 | −954 | −759 | −755 | 2.62×10¹⁴ |
| 900 | 3×10¹⁸ | −0.548 | −662 | −684 | −860 | −664 | −661 | 7.86×10¹⁴ |
| 900 | 10¹⁹ | −0.454 | −558 | −580 | −756 | −560 | −557 | 2.62×10¹⁵ |
| 900 | 3×10¹⁹ | −0.369 | −463 | −486 | −661 | −465 | −462 | 7.82×10¹⁵ |
| 900 | 10²⁰ | −0.275 | −359 | −382 | −556 | −361 | −358 | 2.57×10¹⁶ |
| 900 | 3×10²⁰ | −0.188 | −263 | −286 | −460 | −265 | −262 | 7.40×10¹⁶ |
| 900 | 10²¹ | −0.087 | −155 | −180 | −348 | −158 | −153 | 2.13×10¹⁷ |

With four different tenths of the k-points left out of the fit, the mean S at 300 K and 10¹⁹ electrons per cm³ is −508.8, −508.8, −508.8 and −508.8.

### Limits

The error bar on a Seebeck coefficient from the bands alone is its largest change when a tenth of the k-points is left out of the fit. That covers the sampling alone, and not the functional or the model. The 4f electrons are held in the core, so their levels and moments, which may trap or scatter carriers, are left out. No power factor is given for holes. The holes' conductivity mass is over 3 electron masses, so they would go only about an atomic spacing between collisions, and band transport doesn't describe them. No power factor is given for electrons. The electrons' conductivity mass is over 3 electron masses, so they would go only about an atomic spacing between collisions, and band transport doesn't describe them. The holes are so heavy that they may hop, and the Seebeck coefficient of a band then doesn't apply. The electrons are so heavy that they may hop, and the Seebeck coefficient of a band then doesn't apply. The bands are taken as rigid, and as they are at 0 K. Whether the crystal can be doped so far, or survives these temperatures, isn't decided here.
